# Piezoelectricity, polarisation and second harmonics: Zr2Si3Se9O, polymorph S1

The nominal charges in Zr2Si3Se9O are Zr +4, Si +4, Se -2 and O -2.

## Strained cells

The point group m has no inversion centre, so a strain can polarise the crystal. The relaxed cell was strained in each of the six ways, in both senses, with the atoms held at their fractional places. Each cell gave its polarisation as a Berry phase, its stress and its forces, in r²SCAN+rVV10 in our DFT code, on a mesh of 11×3×2 k-points. Shears are engineering strains, and a positive stress is a tension. The phases are along the cell's three vectors, in cycles, and only their changes mean anything. For each cell our DFT code printed the axis, the mesh, and the electronic, ionic and total phases, and returned the stress in GPa, as xx, yy, zz, yz, xz and xy, and the forces in eV/Å:

```
strain xx +1%
b1 11×3×2 -0.45990405 307.46447180 307.00456775
b2 11×3×2 -0.91980611 280.92894360 280.00913749
b3 11×3×2 0.91864815 309.07895784 309.99760599
stress 1.4595 0.3143 0.4073 0.0000 -0.0049 0.0000
O1 -0.12764 0.00000 0.15217
O2 0.05444 -0.00001 0.18143
O3 -0.26289 0.00000 -0.07931
Si1 0.43723 0.00000 -0.00952
Si2 -0.42647 0.00000 -0.10815
Si3 -0.04675 0.00000 -0.12774
Si4 0.35810 0.00000 -0.17048
Si5 -0.01537 0.00000 -0.01886
Si6 0.13692 0.00000 0.02039
Si7 0.21792 0.00000 0.23882
Si8 -0.26302 0.00000 -0.19585
Si9 0.05718 0.00000 -0.13664
Se1 0.11358 0.00000 0.02353
Se2 -0.08433 0.00000 0.05082
Se3 -0.10184 0.00000 0.02917
Se4 0.07516 0.00000 -0.04922
Se5 -0.24000 0.00000 0.05811
Se6 0.26067 0.00000 0.03495
Se7 -0.11346 0.00000 -0.01531
Se8 0.11068 0.00000 0.01166
Se9 0.05521 0.00000 0.04009
Se10 0.13875 0.00000 0.03252
Se11 -0.18560 0.00000 -0.01754
Se12 -0.04694 0.00000 -0.08458
Se13 0.01500 0.00000 -0.01103
Se14 -0.25730 0.00000 -0.05502
Se15 0.14666 0.00000 0.05297
Se16 -0.13175 0.00000 0.04943
Se17 0.14034 0.00000 -0.03864
Se18 0.10740 0.00000 0.04620
Se19 0.13901 0.00000 -0.04529
Se20 -0.14899 0.00000 0.04660
Se21 -0.12707 0.00000 0.02567
Se22 -0.01695 0.00000 -0.00995
Se23 -0.26082 0.00000 0.03502
Se24 0.21511 0.00000 0.04414
Se25 -0.11511 0.00000 -0.01764
Se26 0.11256 0.00000 0.00068
Se27 0.00889 0.00000 0.01302
Zr1 -0.04174 0.00000 -0.01622
Zr2 0.06407 0.00000 -0.00078
Zr3 0.00543 0.00000 0.08123
Zr4 0.00304 0.00000 -0.06803
Zr5 -0.00256 0.00000 -0.02507
Zr6 0.04328 0.00000 0.03225

strain xx -1%
b1 11×3×2 -0.46209449 307.46447180 307.00237731
b2 11×3×2 -0.92418753 280.92894360 280.00475607
b3 11×3×2 0.92117029 309.07895784 310.00012813
stress -1.5514 -0.3175 -0.4330 0.0000 0.0075 0.0000
O1 0.14735 0.00000 -0.16871
O2 -0.06435 -0.00001 -0.20440
O3 0.28764 0.00000 0.09147
Si1 -0.48467 0.00000 0.00916
Si2 0.47409 0.00000 0.12122
Si3 0.05534 0.00000 0.13936
Si4 -0.39662 0.00000 0.18512
Si5 0.01630 0.00000 0.01585
Si6 -0.16091 0.00000 -0.02290
Si7 -0.23568 0.00000 -0.25872
Si8 0.29120 0.00000 0.21397
Si9 -0.06714 0.00000 0.14585
Se1 -0.11483 0.00000 -0.02450
Se2 0.08155 0.00000 -0.05272
Se3 0.10233 0.00000 -0.03302
Se4 -0.07224 0.00000 0.05066
Se5 0.24670 0.00000 -0.06055
Se6 -0.27287 0.00000 -0.04070
Se7 0.11840 0.00000 0.01567
Se8 -0.11425 0.00000 -0.01098
Se9 -0.05431 0.00000 -0.04032
Se10 -0.14385 0.00000 -0.03615
Se11 0.18794 0.00000 0.01717
Se12 0.05031 0.00000 0.08968
Se13 -0.01523 0.00000 0.00992
Se14 0.28158 0.00000 0.05598
Se15 -0.15366 0.00000 -0.05426
Se16 0.13767 0.00000 -0.05544
Se17 -0.14756 0.00000 0.04434
Se18 -0.10630 0.00000 -0.04522
Se19 -0.14321 0.00000 0.05093
Se20 0.14889 0.00000 -0.04622
Se21 0.13197 0.00000 -0.02935
Se22 0.01592 0.00000 0.00761
Se23 0.27405 0.00000 -0.03997
Se24 -0.21946 0.00000 -0.04467
Se25 0.12430 0.00000 0.01690
Se26 -0.12043 0.00000 0.00114
Se27 -0.00838 0.00000 -0.01215
Zr1 0.04637 0.00000 0.01476
Zr2 -0.07168 0.00000 0.00356
Zr3 -0.00587 0.00000 -0.08607
Zr4 -0.00072 0.00000 0.07316
Zr5 0.00664 0.00000 0.02266
Zr6 -0.05231 0.00000 -0.02910

strain yy +1%
b1 11×3×2 -0.46037754 307.46447180 307.00409426
b2 11×3×2 -0.92075440 280.92894360 280.00818919
b3 11×3×2 0.91844615 309.07895784 309.99740399
stress 0.3078 1.5796 0.3507 0.0000 -0.0009 0.0000
O1 0.00046 0.00000 -0.01112
O2 -0.01177 -0.00001 -0.01102
O3 0.00454 0.00000 -0.01121
Si1 -0.06122 0.00000 -0.08168
Si2 0.08171 0.00000 -0.06987
Si3 0.00796 0.00000 0.08569
Si4 -0.08096 0.00000 -0.06239
Si5 0.10336 0.00000 0.01386
Si6 -0.06087 0.00000 0.06998
Si7 -0.01164 0.00000 -0.09779
Si8 0.08998 0.00000 -0.03973
Si9 -0.02224 0.00000 0.09198
Se1 0.03207 0.00000 0.03679
Se2 -0.08856 0.00000 0.07954
Se3 -0.03543 0.00000 0.03093
Se4 0.07137 0.00000 -0.07704
Se5 -0.03123 0.00000 -0.02915
Se6 0.02202 0.00000 -0.02371
Se7 -0.06112 0.00000 -0.05637
Se8 0.06304 0.00000 0.05849
Se9 0.07219 0.00000 0.08617
Se10 0.04325 0.00000 0.02809
Se11 -0.11157 0.00000 -0.01872
Se12 -0.04944 0.00000 -0.00588
Se13 0.01743 0.00000 -0.10224
Se14 -0.00324 0.00000 -0.03545
Se15 0.04420 0.00000 -0.00317
Se16 -0.08120 0.00000 0.01155
Se17 0.08429 0.00000 -0.00585
Se18 0.08915 0.00000 0.06239
Se19 0.00710 0.00000 0.04504
Se20 -0.10011 0.00000 0.04691
Se21 -0.03773 0.00000 0.01685
Se22 -0.00956 0.00000 -0.09824
Se23 -0.01636 0.00000 -0.03313
Se24 0.02706 0.00000 -0.01992
Se25 -0.04461 0.00000 -0.07530
Se26 0.05068 0.00000 0.07406
Se27 0.01548 0.00000 0.11071
Zr1 0.00463 0.00000 0.04531
Zr2 -0.00396 0.00000 -0.04045
Zr3 -0.03183 0.00000 0.03291
Zr4 0.03109 0.00000 -0.02896
Zr5 -0.00974 0.00000 0.04997
Zr6 0.00135 0.00000 -0.03880

strain yy -1%
b1 11×3×2 -0.46163588 307.46447180 307.00283592
b2 11×3×2 -0.92326890 280.92894360 280.00567470
b3 11×3×2 0.92144362 309.07895784 310.00040146
stress -0.3241 -1.6706 -0.3735 0.0000 -0.0012 0.0000
O1 -0.00328 0.00000 0.01159
O2 0.01049 0.00000 0.01074
O3 -0.00433 0.00000 0.01164
Si1 0.06894 0.00000 0.08756
Si2 -0.08749 0.00000 0.07914
Si3 -0.00851 0.00000 -0.09358
Si4 0.08780 0.00000 0.06689
Si5 -0.11177 0.00000 -0.01672
Si6 0.06767 0.00000 -0.07773
Si7 0.01135 0.00000 0.10773
Si8 -0.09480 0.00000 0.04387
Si9 0.02122 0.00000 -0.10270
Se1 -0.03235 0.00000 -0.03822
Se2 0.09381 0.00000 -0.08695
Se3 0.03538 0.00000 -0.03453
Se4 -0.07498 0.00000 0.08425
Se5 0.03083 0.00000 0.03051
Se6 -0.02207 0.00000 0.02547
Se7 0.06427 0.00000 0.06510
Se8 -0.06574 0.00000 -0.06566
Se9 -0.07827 0.00000 -0.09342
Se10 -0.04407 0.00000 -0.03072
Se11 0.12036 0.00000 0.01927
Se12 0.05042 0.00000 0.00571
Se13 -0.01851 0.00000 0.10965
Se14 0.00140 0.00000 0.03756
Se15 -0.04685 0.00000 0.00371
Se16 0.08743 0.00000 -0.01565
Se17 -0.09168 0.00000 0.01067
Se18 -0.09531 0.00000 -0.06637
Se19 -0.00477 0.00000 -0.04786
Se20 0.10679 0.00000 -0.04934
Se21 0.03799 0.00000 -0.01946
Se22 0.00935 0.00000 0.10438
Se23 0.01841 0.00000 0.03564
Se24 -0.02581 0.00000 0.02321
Se25 0.04433 0.00000 0.08396
Se26 -0.05047 0.00000 -0.08171
Se27 -0.01615 0.00000 -0.11946
Zr1 -0.00828 0.00000 -0.04934
Zr2 0.00730 0.00000 0.04473
Zr3 0.03763 0.00000 -0.03307
Zr4 -0.03555 0.00000 0.02978
Zr5 0.00823 0.00000 -0.05491
Zr6 -0.00031 0.00000 0.04464

strain zz +1%
b1 11×3×2 -0.46263548 307.46447180 307.00183632
b2 11×3×2 -0.92526830 280.92894360 280.00367530
b3 11×3×2 0.92205503 309.07895784 310.00101287
stress 0.4082 0.3577 1.4996 0.0000 -0.0296 0.0000
O1 0.08213 0.00000 0.09798
O2 -0.01810 -0.00001 0.06807
O3 0.07182 0.00000 0.26230
Si1 -0.10658 0.00000 0.09571
Si2 0.05266 0.00000 0.14866
Si3 0.03970 0.00000 -0.03234
Si4 -0.02339 0.00000 0.15432
Si5 -0.24271 0.00000 -0.21222
Si6 -0.02508 0.00000 -0.12981
Si7 0.02307 0.00000 0.02081
Si8 -0.08700 0.00000 0.12643
Si9 -0.02045 0.00000 -0.03831
Se1 0.08312 0.00000 -0.11933
Se2 -0.05191 0.00000 0.09862
Se3 -0.05873 0.00000 -0.15609
Se4 0.05014 0.00000 -0.10573
Se5 -0.09141 0.00000 0.06172
Se6 0.07910 0.00000 -0.03368
Se7 -0.05428 0.00000 -0.11228
Se8 0.06118 0.00000 0.09703
Se9 0.05487 0.00000 0.12478
Se10 0.03601 0.00000 -0.18026
Se11 -0.01619 0.00000 -0.02258
Se12 0.03279 0.00000 -0.13487
Se13 0.02158 0.00000 -0.20081
Se14 -0.03228 0.00000 -0.15463
Se15 0.05222 0.00000 0.22338
Se16 -0.05180 0.00000 -0.06618
Se17 0.06831 0.00000 0.04327
Se18 0.03851 0.00000 0.07476
Se19 0.06577 0.00000 0.06352
Se20 -0.03374 0.00000 0.05473
Se21 -0.00596 0.00000 -0.18950
Se22 -0.01889 0.00000 -0.19414
Se23 -0.07855 0.00000 -0.01378
Se24 0.10008 0.00000 0.05561
Se25 -0.01078 0.00000 -0.14146
Se26 0.01944 0.00000 0.14758
Se27 0.01412 0.00000 0.18911
Zr1 0.02096 0.00000 0.07484
Zr2 -0.01973 0.00000 -0.04509
Zr3 -0.01832 0.00000 -0.01850
Zr4 0.01029 0.00000 0.01506
Zr5 -0.01912 0.00000 0.07329
Zr6 0.00717 0.00000 -0.06997

strain zz -1%
b1 11×3×2 -0.45941017 307.46447180 307.00506163
b2 11×3×2 -0.91881950 280.92894360 280.01012409
b3 11×3×2 0.91780861 309.07895784 309.99676645
stress -0.4321 -0.3664 -1.5924 0.0000 0.0318 0.0000
O1 -0.08739 0.00000 -0.10049
O2 0.01719 -0.00001 -0.07031
O3 -0.08308 0.00000 -0.28716
Si1 0.11663 0.00000 -0.11519
Si2 -0.05487 0.00000 -0.17065
Si3 -0.04414 0.00000 0.03896
Si4 0.02515 0.00000 -0.18080
Si5 0.26479 0.00000 0.22723
Si6 0.02827 0.00000 0.15385
Si7 -0.02238 0.00000 -0.02112
Si8 0.09651 0.00000 -0.14973
Si9 0.02197 0.00000 0.04131
Se1 -0.08976 0.00000 0.13576
Se2 0.05071 0.00000 -0.10089
Se3 0.06248 0.00000 0.17532
Se4 -0.04922 0.00000 0.10726
Se5 0.09562 0.00000 -0.06658
Se6 -0.08172 0.00000 0.03717
Se7 0.05768 0.00000 0.11993
Se8 -0.06502 0.00000 -0.10152
Se9 -0.05615 0.00000 -0.12589
Se10 -0.03711 0.00000 0.20277
Se11 0.01545 0.00000 0.02364
Se12 -0.03985 0.00000 0.14183
Se13 -0.02209 0.00000 0.20382
Se14 0.03076 0.00000 0.16285
Se15 -0.05434 0.00000 -0.24779
Se16 0.05580 0.00000 0.07736
Se17 -0.07444 0.00000 -0.05094
Se18 -0.03736 0.00000 -0.07385
Se19 -0.06734 0.00000 -0.06901
Se20 0.03254 0.00000 -0.05388
Se21 0.00183 0.00000 0.21181
Se22 0.01761 0.00000 0.19441
Se23 0.08241 0.00000 0.01663
Se24 -0.10505 0.00000 -0.05787
Se25 0.00997 0.00000 0.15187
Se26 -0.01969 0.00000 -0.15614
Se27 -0.01353 0.00000 -0.19164
Zr1 -0.02363 0.00000 -0.08171
Zr2 0.02323 0.00000 0.05060
Zr3 0.02009 0.00000 0.01389
Zr4 -0.01073 0.00000 -0.01143
Zr5 0.01947 0.00000 -0.08116
Zr6 -0.00724 0.00000 0.07751

strain yz +2%
b1 11×3×2 -0.45600969 307.46447198 307.00846229
b2 11×3×2 -0.92200877 280.92894360 280.00693483
b3 11×3×2 0.91988051 309.07895784 309.99883835
stress -0.0177 -0.0192 -0.0397 0.9350 -0.0024 0.0178
O1 -0.00056 -0.02865 0.00030
O2 -0.00066 -0.03117 -0.00035
O3 -0.00058 -0.02117 0.00239
Si1 0.00669 -0.14976 0.00608
Si2 -0.00424 -0.14995 0.00598
Si3 -0.00064 0.15373 -0.01016
Si4 0.00459 -0.11646 0.00211
Si5 0.00038 0.02832 -0.00155
Si6 0.00376 0.12122 -0.00636
Si7 0.00147 -0.20541 0.01376
Si8 -0.00069 -0.09527 0.00125
Si9 0.00090 0.15547 -0.01187
Se1 -0.00250 0.06241 -0.00430
Se2 0.00426 0.22366 -0.00567
Se3 0.00201 0.00591 -0.00293
Se4 -0.00380 -0.21082 0.00628
Se5 0.00072 -0.05783 0.00324
Se6 -0.00440 -0.02228 0.00259
Se7 0.00731 -0.06035 0.00838
Se8 -0.00717 0.07680 -0.00730
Se9 -0.00645 0.24441 -0.00703
Se10 -0.00062 0.05684 -0.00378
Se11 0.00085 -0.03423 -0.00037
Se12 0.00014 0.00894 -0.00315
Se13 -0.00270 -0.27547 0.01341
Se14 0.00164 -0.07662 0.01000
Se15 -0.00014 0.00925 0.00205
Se16 0.00094 -0.00730 0.00126
Se17 -0.00281 0.04818 -0.00147
Se18 -0.00326 0.18309 -0.00233
Se19 -0.00165 0.06837 -0.00959
Se20 0.00161 0.13665 -0.00098
Se21 0.00019 -0.01722 -0.00189
Se22 0.00055 -0.27616 0.01277
Se23 0.00359 -0.06248 0.00481
Se24 -0.00161 0.00041 0.00151
Se25 0.00398 -0.11106 0.01348
Se26 -0.00451 0.12363 -0.01255
Se27 -0.00176 0.29675 -0.01444
Zr1 -0.00752 -0.01621 -0.01177
Zr2 0.00856 0.02843 0.00839
Zr3 0.00769 -0.08134 0.00950
Zr4 -0.00589 0.05592 -0.00832
Zr5 0.00120 0.01548 -0.01402
Zr6 0.00114 0.00331 0.01265

strain yz -2%
b1 11×3×2 -0.46599937 307.46447198 306.99847261
b2 11×3×2 -0.92200891 280.92894360 280.00693469
b3 11×3×2 0.91988030 309.07895784 309.99883814
stress -0.0177 -0.0192 -0.0397 -0.9350 -0.0024 -0.0178
O1 -0.00056 0.02865 0.00030
O2 -0.00066 0.03115 -0.00035
O3 -0.00058 0.02117 0.00239
Si1 0.00669 0.14976 0.00608
Si2 -0.00424 0.14995 0.00598
Si3 -0.00064 -0.15373 -0.01016
Si4 0.00459 0.11646 0.00210
Si5 0.00038 -0.02832 -0.00155
Si6 0.00376 -0.12122 -0.00636
Si7 0.00147 0.20541 0.01376
Si8 -0.00069 0.09527 0.00125
Si9 0.00090 -0.15547 -0.01187
Se1 -0.00250 -0.06241 -0.00430
Se2 0.00426 -0.22366 -0.00567
Se3 0.00201 -0.00591 -0.00293
Se4 -0.00380 0.21082 0.00628
Se5 0.00072 0.05783 0.00324
Se6 -0.00440 0.02227 0.00259
Se7 0.00731 0.06035 0.00838
Se8 -0.00717 -0.07680 -0.00730
Se9 -0.00645 -0.24441 -0.00703
Se10 -0.00062 -0.05684 -0.00378
Se11 0.00085 0.03423 -0.00037
Se12 0.00014 -0.00894 -0.00315
Se13 -0.00270 0.27547 0.01341
Se14 0.00164 0.07662 0.01000
Se15 -0.00014 -0.00925 0.00205
Se16 0.00094 0.00730 0.00126
Se17 -0.00281 -0.04818 -0.00147
Se18 -0.00326 -0.18309 -0.00233
Se19 -0.00165 -0.06837 -0.00959
Se20 0.00161 -0.13665 -0.00098
Se21 0.00019 0.01722 -0.00189
Se22 0.00055 0.27616 0.01277
Se23 0.00359 0.06248 0.00481
Se24 -0.00161 -0.00041 0.00151
Se25 0.00398 0.11105 0.01348
Se26 -0.00451 -0.12363 -0.01255
Se27 -0.00176 -0.29675 -0.01444
Zr1 -0.00752 0.01621 -0.01177
Zr2 0.00856 -0.02843 0.00839
Zr3 0.00769 0.08134 0.00950
Zr4 -0.00589 -0.05592 -0.00832
Zr5 0.00120 -0.01548 -0.01402
Zr6 0.00114 -0.00330 0.01265

strain xz +2%
b1 11×3×2 -0.46352984 307.46447180 307.00094196
b2 11×3×2 -0.92705831 280.92894360 280.00188529
b3 11×3×2 0.91488551 309.07895784 309.99384335
stress -0.0373 -0.0033 -0.0884 0.0000 1.0364 0.0000
O1 0.37720 0.00000 0.14392
O2 0.46151 -0.00001 -0.04518
O3 -0.09561 0.00000 0.06630
Si1 -0.00972 0.00000 -0.18461
Si2 -0.22901 0.00000 0.07830
Si3 -0.21581 0.00000 0.12606
Si4 -0.35283 0.00000 0.00260
Si5 -0.06250 0.00000 -0.51216
Si6 0.07791 0.00000 -0.10541
Si7 0.50927 0.00000 0.08135
Si8 -0.39557 0.00000 -0.22390
Si9 -0.23257 0.00000 -0.04306
Se1 0.00640 0.00000 0.20963
Se2 0.13406 0.00000 -0.12348
Se3 0.01060 0.00000 -0.15891
Se4 -0.14136 0.00000 0.13740
Se5 0.10074 0.00000 -0.22984
Se6 0.06620 0.00000 0.17826
Se7 0.02091 0.00000 -0.14235
Se8 -0.01311 0.00000 0.16183
Se9 0.11321 0.00000 0.12299
Se10 0.01454 0.00000 0.08393
Se11 -0.02536 0.00000 -0.06821
Se12 -0.22307 0.00000 0.09604
Se13 -0.07075 0.00000 0.06146
Se14 -0.12646 0.00000 -0.07405
Se15 0.10638 0.00000 0.14665
Se16 0.05474 0.00000 -0.13917
Se17 -0.03275 0.00000 0.12837
Se18 0.12040 0.00000 0.11073
Se19 -0.12030 0.00000 0.19672
Se20 0.11328 0.00000 -0.09869
Se21 -0.00515 0.00000 -0.02195
Se22 -0.07119 0.00000 -0.04997
Se23 0.05950 0.00000 -0.18201
Se24 0.08998 0.00000 0.22958
Se25 0.00462 0.00000 -0.04666
Se26 -0.00992 0.00000 0.07578
Se27 0.06784 0.00000 0.01485
Zr1 -0.07302 0.00000 0.07036
Zr2 0.02137 0.00000 -0.05968
Zr3 0.10510 0.00000 -0.00962
Zr4 -0.09997 0.00000 0.02935
Zr5 -0.09308 0.00000 -0.01325
Zr6 0.06339 0.00000 -0.02028

strain xz -2%
b1 11×3×2 -0.45833148 307.46447180 307.00614032
b2 11×3×2 -0.91666133 280.92894360 280.01228226
b3 11×3×2 0.92499169 309.07895784 310.00394953
stress -0.0127 -0.0037 0.0344 0.0000 -1.0361 0.0000
O1 -0.40727 0.00000 -0.15864
O2 -0.45141 -0.00001 0.03735
O3 0.11176 0.00000 -0.07881
Si1 0.01766 0.00000 0.17663
Si2 0.23098 0.00000 -0.07620
Si3 0.21898 0.00000 -0.09462
Si4 0.34009 0.00000 0.00026
Si5 0.09567 0.00000 0.52378
Si6 -0.07595 0.00000 0.10369
Si7 -0.52553 0.00000 -0.11494
Si8 0.42630 0.00000 0.23125
Si9 0.22623 0.00000 0.07335
Se1 -0.01652 0.00000 -0.20398
Se2 -0.13576 0.00000 0.11967
Se3 -0.00649 0.00000 0.15633
Se4 0.14427 0.00000 -0.13505
Se5 -0.08377 0.00000 0.21172
Se6 -0.08582 0.00000 -0.18713
Se7 -0.00686 0.00000 0.14452
Se8 -0.00017 0.00000 -0.16408
Se9 -0.11505 0.00000 -0.12424
Se10 -0.02063 0.00000 -0.08570
Se11 0.02612 0.00000 0.06783
Se12 0.21172 0.00000 -0.07679
Se13 0.07063 0.00000 -0.06067
Se14 0.12730 0.00000 0.08029
Se15 -0.11072 0.00000 -0.14685
Se16 -0.05181 0.00000 0.13996
Se17 0.02553 0.00000 -0.12724
Se18 -0.11975 0.00000 -0.11022
Se19 0.10344 0.00000 -0.18548
Se20 -0.11357 0.00000 0.09812
Se21 0.00794 0.00000 0.01939
Se22 0.07026 0.00000 0.04791
Se23 -0.03512 0.00000 0.17532
Se24 -0.10427 0.00000 -0.24215
Se25 -0.00228 0.00000 0.04977
Se26 0.00663 0.00000 -0.07772
Se27 -0.06740 0.00000 -0.01426
Zr1 0.07768 0.00000 -0.07587
Zr2 -0.02823 0.00000 0.06786
Zr3 -0.10147 0.00000 0.00489
Zr4 0.09548 0.00000 -0.02444
Zr5 0.10226 0.00000 0.01337
Zr6 -0.07107 0.00000 0.02181

strain xy +2%
b1 11×3×2 -0.46313795 307.46447198 307.00133403
b2 11×3×2 -0.92200021 280.92894360 280.00694339
b3 11×3×2 0.91989990 309.07895784 309.99885774
stress -0.0281 -0.0116 -0.0190 0.0175 0.0028 0.7972
O1 -0.00281 0.00281 0.00321
O2 -0.00014 -0.00621 0.00299
O3 -0.00159 0.01977 0.00071
Si1 0.00489 -0.11546 0.00243
Si2 -0.00513 0.14618 0.00603
Si3 -0.00077 0.02059 0.00008
Si4 0.00764 -0.15710 0.00418
Si5 -0.01337 0.18625 -0.00348
Si6 0.00438 -0.10820 -0.00297
Si7 -0.00033 -0.01645 0.00056
Si8 -0.00884 0.17943 0.00416
Si9 -0.00131 -0.02688 -0.00164
Se1 -0.00150 0.04053 -0.00363
Se2 0.00551 -0.21746 -0.00732
Se3 0.00414 -0.08171 -0.00626
Se4 -0.00306 0.18701 0.00607
Se5 0.00524 -0.07531 0.00348
Se6 -0.00166 0.08964 0.00413
Se7 0.00268 -0.15149 0.00510
Se8 -0.00157 0.13893 -0.00487
Se9 -0.00301 0.17557 -0.00481
Se10 -0.00618 0.06281 -0.00412
Se11 0.01458 -0.30165 0.00227
Se12 0.00880 -0.08426 0.00232
Se13 0.00014 0.04045 0.00041
Se14 -0.00121 -0.06622 0.00071
Se15 -0.01079 0.09373 -0.00168
Se16 0.01077 -0.15626 -0.00630
Se17 -0.01384 0.15578 0.00614
Se18 -0.00674 0.23096 -0.00449
Se19 0.00306 0.05064 -0.00162
Se20 0.01024 -0.26022 -0.00456
Se21 0.00723 -0.07231 -0.00410
Se22 -0.00118 -0.03164 -0.00060
Se23 0.00195 -0.04614 0.00376
Se24 -0.00344 0.08287 0.00536
Se25 0.00136 -0.13622 0.00207
Se26 -0.00082 0.12231 -0.00209
Se27 0.00092 0.02558 -0.00007
Zr1 0.00035 0.08342 0.00392
Zr2 -0.00315 -0.06816 -0.00316
Zr3 0.00288 -0.03388 -0.00994
Zr4 -0.00114 0.06604 0.00841
Zr5 -0.00511 0.09052 0.00436
Zr6 0.00197 -0.07861 -0.00511

strain xy -2%
b1 11×3×2 -0.45886531 307.46447198 307.00560667
b2 11×3×2 -0.92200015 280.92894360 280.00694345
b3 11×3×2 0.91989990 309.07895784 309.99885774
stress -0.0281 -0.0116 -0.0190 -0.0175 0.0028 -0.7972
O1 -0.00280 -0.00281 0.00321
O2 -0.00014 0.00619 0.00299
O3 -0.00159 -0.01977 0.00071
Si1 0.00489 0.11546 0.00243
Si2 -0.00513 -0.14618 0.00604
Si3 -0.00077 -0.02059 0.00008
Si4 0.00764 0.15709 0.00419
Si5 -0.01337 -0.18626 -0.00348
Si6 0.00438 0.10820 -0.00297
Si7 -0.00033 0.01645 0.00056
Si8 -0.00884 -0.17943 0.00416
Si9 -0.00131 0.02688 -0.00164
Se1 -0.00150 -0.04053 -0.00363
Se2 0.00551 0.21746 -0.00733
Se3 0.00414 0.08171 -0.00626
Se4 -0.00306 -0.18701 0.00607
Se5 0.00524 0.07531 0.00348
Se6 -0.00166 -0.08964 0.00413
Se7 0.00268 0.15148 0.00510
Se8 -0.00157 -0.13893 -0.00487
Se9 -0.00301 -0.17557 -0.00481
Se10 -0.00618 -0.06281 -0.00412
Se11 0.01458 0.30165 0.00227
Se12 0.00880 0.08426 0.00232
Se13 0.00014 -0.04045 0.00041
Se14 -0.00121 0.06622 0.00071
Se15 -0.01079 -0.09373 -0.00168
Se16 0.01077 0.15626 -0.00630
Se17 -0.01384 -0.15578 0.00614
Se18 -0.00674 -0.23096 -0.00449
Se19 0.00306 -0.05064 -0.00162
Se20 0.01024 0.26022 -0.00456
Se21 0.00723 0.07231 -0.00410
Se22 -0.00118 0.03164 -0.00060
Se23 0.00195 0.04614 0.00376
Se24 -0.00344 -0.08287 0.00536
Se25 0.00136 0.13622 0.00207
Se26 -0.00082 -0.12231 -0.00209
Se27 0.00092 -0.02558 -0.00007
Zr1 0.00035 -0.08342 0.00392
Zr2 -0.00315 0.06815 -0.00316
Zr3 0.00288 0.03387 -0.00994
Zr4 -0.00114 -0.06604 0.00841
Zr5 -0.00511 -0.09052 0.00436
Zr6 0.00197 0.07861 -0.00511
```

A change of one cycle is a polarisation of one electron's charge times that vector over the volume. For the strain xz the phases change by -0.00520, -0.01040, -0.01011 over 4%. Multiplying by the unstrained vectors, dividing by 1167.20 Å³ and by the strain, and taking 1 e/Å² as 16.022 C/m² gives 0.052, 0.000, 0.075 C/m² along x, y and z. Here and below a 3×6 matrix has the polarisation along x, y and z as rows and the strains xx, yy, zz, yz, xz and xy as columns. With the atoms held, and averaged over the symmetry, the piezoelectric tensor e in C/m² is:

```
-0.046  -0.027   0.068   0.000   0.052   0.000
 0.000   0.000   0.000  -0.012   0.000   0.005
 0.038   0.045  -0.063   0.000   0.075   0.000
```

Real atoms don't stay put. The strain's forces on them, Λ, shift them by Φ⁻¹Λ, where Φ is the force constants, and the Born charges turn those shifts into a polarisation. The shifts, in Å for a strain of 1, are the following for one atom of each site, along x, y and z:

| Site | xx | yy | zz | yz | xz | xy |
| --- | --- | --- | --- | --- | --- | --- |
| O1 | -0.97 0.00 1.07 | 0.41 0.00 0.38 | 1.94 0.00 4.36 | 0.00 1.96 0.00 | 1.14 0.00 -0.95 | 0.00 -1.04 0.00 |
| O2 | 1.91 0.00 -0.76 | -0.62 0.00 0.34 | -1.99 0.00 6.48 | 0.00 2.40 0.00 | -1.97 0.00 -0.60 | 0.00 -1.12 0.00 |
| O3 | -2.73 0.00 0.37 | -0.16 0.00 -0.28 | -1.46 0.00 0.29 | 0.00 1.85 0.00 | 0.44 0.00 -1.63 | 0.00 -0.94 0.00 |
| Si1 | 0.59 0.00 0.65 | 0.39 0.00 0.41 | 1.87 0.00 3.07 | 0.00 2.13 0.00 | 1.14 0.00 0.65 | 0.00 0.10 0.00 |
| Si2 | 0.28 0.00 -0.28 | -0.59 0.00 0.45 | -1.81 0.00 5.41 | 0.00 2.69 0.00 | -1.90 0.00 -2.50 | 0.00 -2.41 0.00 |
| Si3 | 0.63 0.00 -0.25 | 0.60 0.00 -0.43 | 0.21 0.00 -2.64 | 0.00 -4.39 0.00 | 2.45 0.00 0.21 | 0.00 -0.46 0.00 |
| Si4 | 3.19 0.00 -1.34 | -0.50 0.00 0.73 | -2.01 0.00 5.87 | 0.00 2.33 0.00 | -1.92 0.00 1.17 | 0.00 0.07 0.00 |
| Si5 | -3.00 0.00 0.09 | -0.24 0.00 -0.22 | -0.51 0.00 -1.70 | 0.00 1.45 0.00 | -0.17 0.00 -2.06 | 0.00 -1.59 0.00 |
| Si6 | -0.44 0.00 -1.49 | 0.16 0.00 -0.86 | 0.61 0.00 -4.67 | 0.00 -2.18 0.00 | -2.62 0.00 0.91 | 0.00 3.58 0.00 |
| Si7 | -1.21 0.00 0.19 | -0.35 0.00 0.04 | -1.69 0.00 1.56 | 0.00 2.80 0.00 | 0.65 0.00 -0.66 | 0.00 0.13 0.00 |
| Si8 | -2.44 0.00 1.27 | 0.19 0.00 0.82 | 1.57 0.00 4.22 | 0.00 1.78 0.00 | 1.06 0.00 -2.19 | 0.00 -2.17 0.00 |
| Si9 | 0.85 0.00 0.38 | -0.26 0.00 -0.76 | -0.52 0.00 -5.97 | 0.00 -4.57 0.00 | -0.42 0.00 1.68 | 0.00 0.86 0.00 |
| Se1 | 0.81 0.00 0.50 | 0.50 0.00 0.54 | 1.08 0.00 0.80 | 0.00 1.10 0.00 | 1.40 0.00 1.52 | 0.00 0.41 0.00 |
| Se2 | -0.19 0.00 0.17 | -1.26 0.00 1.04 | -2.36 0.00 5.80 | 0.00 3.63 0.00 | -1.87 0.00 -3.50 | 0.00 -3.33 0.00 |
| Se3 | -0.23 0.00 -0.19 | -0.55 0.00 0.51 | -0.45 0.00 3.10 | 0.00 1.55 0.00 | -1.32 0.00 -2.86 | 0.00 -2.99 0.00 |
| Se4 | -0.39 0.00 -2.20 | 0.42 0.00 -1.69 | 1.13 0.00 -5.05 | 0.00 -3.10 0.00 | -3.64 0.00 0.86 | 0.00 4.38 0.00 |
| Se5 | -0.28 0.00 0.11 | 0.09 0.00 -0.90 | 0.16 0.00 -1.09 | 0.00 -3.17 0.00 | 2.29 0.00 -1.31 | 0.00 -2.08 0.00 |
| Se6 | 2.85 0.00 -0.73 | 0.43 0.00 -0.11 | 0.12 0.00 -1.20 | 0.00 -2.82 0.00 | 2.29 0.00 2.29 | 0.00 1.23 0.00 |
| Se7 | 0.00 0.00 -0.29 | -0.57 0.00 -0.33 | -0.14 0.00 0.71 | 0.00 -0.70 0.00 | 0.70 0.00 -2.19 | 0.00 -2.24 0.00 |
| Se8 | 2.39 0.00 -0.57 | 0.68 0.00 0.73 | 0.32 0.00 1.65 | 0.00 -0.32 0.00 | 0.71 0.00 2.25 | 0.00 0.44 0.00 |
| Se9 | 1.31 0.00 0.61 | 1.14 0.00 0.91 | 2.93 0.00 3.31 | 0.00 3.13 0.00 | 0.80 0.00 1.72 | 0.00 0.89 0.00 |
| Se10 | 3.28 0.00 -1.17 | 0.29 0.00 0.88 | -0.83 0.00 3.81 | 0.00 1.49 0.00 | -1.20 0.00 1.47 | 0.00 0.31 0.00 |
| Se11 | -4.23 0.00 -0.56 | -1.09 0.00 -0.62 | -0.34 0.00 -3.46 | 0.00 1.26 0.00 | -0.31 0.00 -2.53 | 0.00 -2.94 0.00 |
| Se12 | -1.54 0.00 0.40 | -0.39 0.00 -0.18 | 0.66 0.00 -2.26 | 0.00 1.16 0.00 | -0.63 0.00 -1.12 | 0.00 -0.57 0.00 |
| Se13 | 1.63 0.00 0.47 | 0.18 0.00 -1.54 | -0.46 0.00 -7.40 | 0.00 -5.97 0.00 | -1.17 0.00 1.78 | 0.00 1.08 0.00 |
| Se14 | -2.62 0.00 -0.38 | 0.18 0.00 -0.70 | 0.70 0.00 -5.97 | 0.00 -2.49 0.00 | -2.72 0.00 0.63 | 0.00 1.66 0.00 |
| Se15 | 1.21 0.00 -1.57 | 0.95 0.00 -0.94 | 0.10 0.00 -2.46 | 0.00 -0.54 0.00 | -0.81 0.00 1.06 | 0.00 4.38 0.00 |
| Se16 | -1.17 0.00 1.24 | -0.19 0.00 -0.03 | 1.31 0.00 -2.83 | 0.00 0.15 0.00 | -0.53 0.00 0.04 | 0.00 0.85 0.00 |
| Se17 | 1.67 0.00 -0.48 | 1.08 0.00 0.00 | 0.43 0.00 -0.98 | 0.00 1.17 0.00 | -0.47 0.00 1.26 | 0.00 3.09 0.00 |
| Se18 | 3.92 0.00 -1.06 | 0.12 0.00 1.30 | -1.93 0.00 6.34 | 0.00 3.06 0.00 | -2.02 0.00 2.31 | 0.00 1.12 0.00 |
| Se19 | 0.45 0.00 0.32 | -0.01 0.00 0.57 | -0.82 0.00 1.30 | 0.00 2.60 0.00 | 0.22 0.00 0.49 | 0.00 1.75 0.00 |
| Se20 | -3.45 0.00 1.68 | -0.49 0.00 1.38 | 1.80 0.00 5.28 | 0.00 2.38 0.00 | 1.22 0.00 -3.01 | 0.00 -3.37 0.00 |
| Se21 | -2.83 0.00 1.24 | -0.42 0.00 0.76 | 0.75 0.00 1.86 | 0.00 0.47 0.00 | 1.21 0.00 -1.77 | 0.00 -2.17 0.00 |
| Se22 | 0.03 0.00 -0.18 | 0.89 0.00 -1.28 | 0.16 0.00 -3.99 | 0.00 -5.82 0.00 | 2.30 0.00 -0.02 | 0.00 -0.58 0.00 |
| Se23 | -1.06 0.00 0.28 | -0.40 0.00 -1.06 | -0.31 0.00 -4.32 | 0.00 -3.25 0.00 | 0.15 0.00 0.68 | 0.00 -0.10 0.00 |
| Se24 | 1.78 0.00 0.79 | -0.24 0.00 -0.79 | -0.27 0.00 -4.52 | 0.00 -2.76 0.00 | 0.43 0.00 2.39 | 0.00 1.70 0.00 |
| Se25 | -1.89 0.00 0.90 | -0.78 0.00 -0.42 | 0.16 0.00 -1.43 | 0.00 -1.71 0.00 | 1.11 0.00 -0.08 | 0.00 -1.41 0.00 |
| Se26 | 0.90 0.00 0.42 | 0.41 0.00 0.32 | 0.28 0.00 -1.39 | 0.00 -0.34 0.00 | 0.96 0.00 1.70 | 0.00 1.35 0.00 |
| Se27 | -0.79 0.00 0.11 | -0.30 0.00 0.91 | -1.88 0.00 2.92 | 0.00 4.10 0.00 | 1.05 0.00 -0.55 | 0.00 0.24 0.00 |
| Zr1 | 1.03 0.00 -0.44 | -0.06 0.00 0.40 | -0.25 0.00 2.46 | 0.00 0.58 0.00 | -0.72 0.00 -0.81 | 0.00 -1.45 0.00 |
| Zr2 | 1.81 0.00 -0.60 | 0.14 0.00 0.02 | 0.11 0.00 0.02 | 0.00 -1.68 0.00 | 1.92 0.00 0.84 | 0.00 -0.19 0.00 |
| Zr3 | 0.41 0.00 0.52 | 0.15 0.00 0.11 | 0.32 0.00 -0.58 | 0.00 1.27 0.00 | -0.25 0.00 0.24 | 0.00 1.45 0.00 |
| Zr4 | -0.65 0.00 -0.58 | 0.52 0.00 -0.38 | 0.84 0.00 -3.86 | 0.00 -0.62 0.00 | -1.08 0.00 0.69 | 0.00 2.21 0.00 |
| Zr5 | -1.07 0.00 0.82 | -0.09 0.00 0.36 | 0.45 0.00 0.29 | 0.00 -0.10 0.00 | 1.26 0.00 0.13 | 0.00 -0.60 0.00 |
| Zr6 | 0.23 0.00 0.51 | -0.38 0.00 -0.40 | -0.03 0.00 -3.11 | 0.00 -1.96 0.00 | 0.82 0.00 1.39 | 0.00 0.46 0.00 |

They add this to e, in C/m²:

```
 0.048   0.009  -0.045   0.000  -0.017   0.000
 0.000   0.000   0.000  -0.026   0.000  -0.007
-0.087  -0.011   0.056   0.000  -0.081   0.000
```

So the whole tensor is:

```
 0.002  -0.018   0.023   0.000   0.035   0.000
 0.000   0.000   0.000  -0.038   0.000  -0.001
-0.049   0.034  -0.007   0.000  -0.005   0.000
```

Its largest entry has a size of 0.05 ± 0.01 C/m². Worked out again, it changes by 0.003 with every frequency raised by 1.48%, as the tests moved the first frozen mode, with its noise added in quadrature; by 0.002 with the Born charges raised by the program's estimate of their error. In quadrature those give 0.003.

The same shifts lower the elastic constants by ΛᵀΦ⁻¹Λ/V, from a mean of 155.9 GPa for C₁₁, C₂₂ and C₃₃ with the atoms held to 60.7. At zero field, in GPa, they are:

```
 22.2    8.1   10.8    0.0   -2.1    0.0
  8.1  139.1    7.4    0.0   -0.4    0.0
 10.8    7.4   20.8    0.0   -1.6    0.0
  0.0    0.0    0.0   12.3    0.0   -0.7
 -2.1   -0.4   -1.6    0.0    7.9    0.0
  0.0    0.0    0.0   -0.7    0.0    8.4
```

The response to a stress is d = e C⁻¹, in pC/N:

```
-0.22  -0.19   1.63   0.00   4.61   0.00
 0.00   0.00   0.00  -3.12   0.00  -0.41
-2.93   0.36   0.95   0.00  -1.25   0.00
```

Over all directions, the largest longitudinal coefficient, the charge on two faces for a force across them, is 1.1 ± 0.2 pC/N, along (0.47, 0.00, 0.88). Worked out again, it changes by 0.11 with every frequency raised by 1.48%, as the tests moved the first frozen mode, with its noise added in quadrature; by 0.01 with the Born charges raised by the program's estimate of their error. In quadrature those give 0.11. The strained cells' mesh, cutoff and step weren't tested, and aren't in these error bars. In Kelvin's form, which doubles the shear constants, the lowest eigenvalue of the elastic constants is 10.6 GPa.

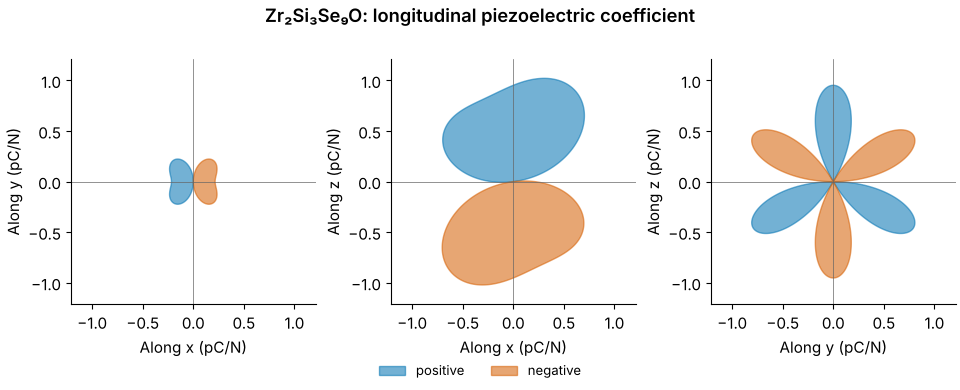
The longitudinal piezoelectric coefficient of polymorph S1 of Zr2Si3Se9O in the three Cartesian planes. The distance from the centre is its size along that direction, and the colour its sign. A plane that looks empty has almost none.

## Polarisation

The point group m is polar. A polarisation has a meaning only against a non-polar reference, and the nearest centrosymmetric arrangement that was found in this cell needs an atom to move by 2.63 Å, so none is given.

## Second harmonics

The second-harmonic coefficients weren't calculated, since third-order perturbation theory wasn't run for this cell.

The error bars are numerical, and rounded up. They leave out the functional's own error, which is usually the larger, and all effects of temperature.

These are this log's own runs. The modes and the unstrained crystal's tensors are from those of the earlier logs, whose wall times name their builds.

```
Our DFT code, r²SCAN+rVV10, the stress and forces of a strained cell: 45 atoms (Cm at rest), 11×3×2 k-points, 500 eV, 76 s (median of 12 runs) on one NVIDIA H100 GPU
```

## Limits

All values are at 0 K, for a single domain.
